# Absorption with the atoms in motion: Na9CaCu9Hg6Pd2Br36, polymorph F1

The nominal charges in Na9CaCu9Hg6Pd2Br36 are Na +1, Ca +2, Cu +1, Hg +2, Pd +2 and Br -1.

## Absorption with the atoms in motion, of Na9CaCu9Hg6Pd2Br36 in polymorph F1

Structure: F1-1 (P1), 63 atoms, which stands for 99% of the polymorph's weight at 300 K; these results are for that ordering alone

Displacing a supercell's atoms lets light drive transitions that the static crystal forbids, by momentum or by symmetry, and it shifts and smears the allowed ones. So the independent-particle spectrum of the main supercell of 63 atoms, from the calculation of the gap against temperature, is compared at rest and as displaced for 300 K. Each is VASP's, in r²SCAN+rVV10 at the held density, on a 3×3×3 mesh of 14 distinct wave vectors, with Gaussians of 0.1 eV. It is used up to 4.45 eV, within which the empty bands cover every transition. The density comes from one wave vector and the mesh need not have the crystal's symmetry, so directions that should be alike can differ a little.

### At rest

The least gap on the mesh is 0.4515 eV. VASP printed these diagonal components:

```
  frequency dependent IMAGINARY DIELECTRIC FUNCTION (independent particle, no local field effects) density-density
     E(ev)      X         Y         Z
    0.000000    0.000000    0.000000    0.000000
    0.100000    0.001677    0.004859    0.001927
    0.200000    0.000574    0.001821    0.000963
    0.300000    0.004181    0.007807    0.004443
    0.400000    0.081452    0.125569    0.087830
    0.500000    0.408137    0.496300    0.508192
    0.600000    0.641801    0.727491    0.921653
    0.700000    0.603101    0.840265    0.964984
    0.800000    0.819328    1.028923    0.887197
    0.900000    1.098817    1.166561    0.927018
    1.000000    1.266408    1.540324    0.931689
    1.100000    1.329535    1.572112    1.092144
    1.200000    1.790230    1.324285    1.148323
    1.300000    2.556303    1.355975    1.444061
    1.400000    2.554974    1.443976    1.722479
    1.500000    2.086836    1.297042    2.060211
    1.600000    1.771628    1.090001    1.780616
    1.700000    1.951478    1.059475    1.715878
    1.800000    1.675849    0.936236    2.142503
    1.900000    1.468733    0.864657    2.273209
    2.000000    1.564963    0.793842    2.040317
    2.100000    1.401212    0.731969    1.866561
    2.200000    1.198593    0.652569    1.347368
    2.300000    1.024594    0.585106    1.088780
    2.400000    0.921468    0.527755    1.109735
    2.500000    0.925935    0.574471    1.117588
    2.600000    0.912452    0.515197    1.022102
    2.700000    0.995292    0.537651    1.032594
    2.800000    1.330164    0.690632    1.094132
    2.900000    1.434007    0.749025    1.173194
    3.000000    1.489275    0.879327    1.300504
    3.100000    1.750221    1.202282    1.291763
    3.200000    1.907154    1.612834    1.391040
    3.300000    1.653618    1.884878    1.752842
    3.400000    1.570838    1.903066    2.170865
    3.500000    1.638994    1.831366    2.497969
    3.600000    1.583476    1.866164    2.466477
    3.700000    1.550347    1.714166    2.108475
    3.800000    1.607406    1.603192    2.028173
    3.900000    1.741806    1.558411    2.102768
    4.000000    2.062157    1.512573    2.207089
    4.100000    2.416300    1.619182    2.367474
    4.200000    2.396497    1.704534    2.508634
    4.300000    2.191345    1.768640    2.496975
    4.400000    2.245404    1.790090    2.440839
```

### At 300 K, pattern 1, forward

The least gap on the mesh is 0.3754 eV. VASP printed these diagonal components:

```
  frequency dependent IMAGINARY DIELECTRIC FUNCTION (independent particle, no local field effects) density-density
     E(ev)      X         Y         Z
    0.000000    0.000000    0.000000   -0.000000
    0.100000    0.015228    0.035023    0.007600
    0.200000    0.012205    0.025637    0.006603
    0.300000    0.112666    0.113387    0.054273
    0.400000    0.423855    0.466722    0.289921
    0.500000    0.688949    1.001506    0.685812
    0.600000    0.670800    0.976102    0.705690
    0.700000    0.357478    0.530692    0.512411
    0.800000    0.411923    0.495675    0.574751
    0.900000    0.700240    0.730409    0.846091
    1.000000    0.950297    1.196173    0.928334
    1.100000    1.198531    1.551099    1.014666
    1.200000    1.515237    1.675857    1.079296
    1.300000    1.819153    1.518298    1.357435
    1.400000    1.980239    1.367715    1.944569
    1.500000    2.467402    1.537510    2.212094
    1.600000    2.513979    1.781543    2.243360
    1.700000    2.823170    1.690569    2.749337
    1.800000    2.724263    1.417194    2.759276
    1.900000    1.662388    1.062823    2.198984
    2.000000    1.645657    0.887297    1.728171
    2.100000    1.646142    0.780172    1.442927
    2.200000    1.401587    0.699102    1.455146
    2.300000    1.230117    0.637169    1.372822
    2.400000    1.049630    0.609567    1.358645
    2.500000    0.980036    0.658145    1.118541
    2.600000    1.112092    0.725037    1.050848
    2.700000    1.270969    0.880233    1.154090
    2.800000    1.293832    0.839848    1.083664
    2.900000    1.557525    0.887556    1.214578
    3.000000    1.715876    1.150439    1.408662
    3.100000    1.622882    1.290003    1.513194
    3.200000    1.662960    1.522123    1.680968
    3.300000    1.819929    1.683357    1.994538
    3.400000    1.651424    1.627033    2.120596
    3.500000    1.459294    1.770605    2.132318
    3.600000    1.429068    1.736516    2.197883
    3.700000    1.629112    1.839560    2.409230
    3.800000    2.048613    1.826281    2.599527
    3.900000    2.478708    1.827507    2.687671
    4.000000    2.468801    1.855639    2.666870
    4.100000    2.246487    1.713658    2.663664
    4.200000    2.218990    1.630439    2.654013
    4.300000    2.369001    1.658515    2.541608
    4.400000    2.593007    1.569321    2.424605
```

### At 300 K, pattern 1, reversed

The least gap on the mesh is 0.5248 eV. VASP printed these diagonal components:

```
  frequency dependent IMAGINARY DIELECTRIC FUNCTION (independent particle, no local field effects) density-density
     E(ev)      X         Y         Z
    0.000000   -0.000000   -0.000000   -0.000000
    0.100000    0.000233    0.000162    0.000194
    0.200000    0.000277    0.000063    0.000195
    0.300000    0.000605    0.000163    0.000952
    0.400000    0.022072    0.009941    0.032112
    0.500000    0.196317    0.141813    0.223475
    0.600000    0.644670    0.603312    0.561096
    0.700000    1.025070    1.346635    0.937756
    0.800000    1.367673    1.745281    1.160356
    0.900000    1.395048    1.439601    1.232598
    1.000000    1.322041    1.085822    1.142094
    1.100000    1.771132    0.900539    1.092463
    1.200000    1.816705    0.861953    1.112737
    1.300000    1.410069    0.902236    1.230173
    1.400000    1.337730    1.031212    1.617632
    1.500000    1.528088    1.127276    1.844419
    1.600000    1.827521    0.978096    1.613461
    1.700000    2.316090    0.894438    1.426341
    1.800000    2.398666    0.928268    1.554590
    1.900000    2.126565    0.906936    1.707020
    2.000000    1.806579    0.827637    1.761249
    2.100000    1.766421    0.726585    1.735337
    2.200000    1.577349    0.686703    1.721868
    2.300000    1.424739    0.722774    1.751595
    2.400000    1.384428    0.744454    1.511906
    2.500000    1.322269    0.652221    1.206686
    2.600000    1.251978    0.647839    1.181817
    2.700000    1.331507    0.833557    1.328540
    2.800000    1.392529    1.088527    1.606504
    2.900000    1.281543    1.155632    1.672879
    3.000000    1.455022    1.166558    1.667785
    3.100000    1.606670    1.379586    1.905319
    3.200000    1.591154    1.637839    2.177582
    3.300000    1.433996    1.781324    2.187668
    3.400000    1.353597    1.882296    2.147517
    3.500000    1.448795    1.880476    2.117308
    3.600000    1.533786    1.926030    2.055447
    3.700000    1.695415    1.873492    2.139406
    3.800000    1.874931    1.675249    2.230931
    3.900000    1.995793    1.611048    2.282507
    4.000000    1.964243    1.669107    2.482703
    4.100000    2.037029    1.890183    2.551376
    4.200000    2.195040    1.875158    2.572205
    4.300000    2.128424    1.633385    2.555777
    4.400000    2.102527    1.599792    2.426137
```

### At 300 K, pattern 2, forward

The least gap on the mesh is 0.4455 eV. VASP printed these diagonal components:

```
  frequency dependent IMAGINARY DIELECTRIC FUNCTION (independent particle, no local field effects) density-density
     E(ev)      X         Y         Z
    0.000000   -0.000000   -0.000000   -0.000000
    0.100000    0.002294    0.006919    0.004129
    0.200000    0.001826    0.006650    0.003208
    0.300000    0.026753    0.013400    0.023997
    0.400000    0.297509    0.144565    0.270778
    0.500000    0.739395    0.533106    0.930856
    0.600000    0.913146    0.770821    1.164885
    0.700000    1.180038    0.985950    0.853773
    0.800000    1.395119    1.087772    1.017417
    0.900000    1.356332    0.745969    0.923602
    1.000000    1.576804    0.740941    0.706122
    1.100000    1.853145    1.225461    1.000239
    1.200000    2.354067    1.466046    1.452443
    1.300000    2.187202    1.223919    1.612541
    1.400000    1.560584    1.155929    1.629978
    1.500000    1.541945    1.306856    2.297000
    1.600000    2.094333    1.477220    3.329832
    1.700000    2.089096    1.360137    3.156204
    1.800000    1.571467    0.983655    2.444847
    1.900000    1.141986    0.837836    1.738059
    2.000000    0.939088    0.822999    1.313662
    2.100000    0.924997    0.695818    1.262281
    2.200000    0.993235    0.682158    1.309940
    2.300000    1.044564    0.788589    1.347313
    2.400000    1.114823    0.849320    1.384335
    2.500000    1.230357    0.920645    1.356826
    2.600000    1.336310    0.918236    1.395469
    2.700000    1.395554    0.861270    1.416788
    2.800000    1.491453    0.757857    1.177228
    2.900000    1.498010    0.739267    1.206946
    3.000000    1.444670    0.902475    1.575796
    3.100000    1.461229    1.310281    1.846161
    3.200000    1.539348    1.577235    1.946390
    3.300000    1.535208    1.712264    2.131348
    3.400000    1.710522    1.734618    2.347554
    3.500000    1.837895    1.793156    2.681421
    3.600000    1.807896    1.637666    2.758142
    3.700000    1.851579    1.836250    2.551647
    3.800000    1.970270    1.903196    2.406686
    3.900000    2.029338    1.714007    2.370779
    4.000000    2.118092    1.665168    2.367784
    4.100000    2.273807    1.686565    2.184350
    4.200000    2.462433    1.765264    2.065577
    4.300000    2.394488    1.736611    2.053150
    4.400000    2.294349    1.645433    2.178264
```

### At 300 K, pattern 2, reversed

The least gap on the mesh is 0.5012 eV. VASP printed these diagonal components:

```
  frequency dependent IMAGINARY DIELECTRIC FUNCTION (independent particle, no local field effects) density-density
     E(ev)      X         Y         Z
    0.000000   -0.000000   -0.000000   -0.000000
    0.100000    0.000330    0.000782    0.001342
    0.200000    0.000220    0.000318    0.000433
    0.300000    0.000227    0.000246    0.003850
    0.400000    0.006632    0.009422    0.087808
    0.500000    0.111691    0.165942    0.368060
    0.600000    0.498185    0.701553    0.564864
    0.700000    0.821398    1.027191    0.853521
    0.800000    1.262177    1.569268    1.098850
    0.900000    1.685505    1.859093    1.289708
    1.000000    1.819363    1.331875    1.408786
    1.100000    1.625908    1.045384    1.467185
    1.200000    1.739806    1.138307    1.605475
    1.300000    2.334999    1.549571    1.541909
    1.400000    2.623176    1.777295    1.722231
    1.500000    2.589265    1.560323    1.853917
    1.600000    2.320220    1.256106    1.399992
    1.700000    2.063622    1.012674    1.401645
    1.800000    2.291974    1.015718    1.735952
    1.900000    1.904264    0.924144    1.965240
    2.000000    1.641388    0.988729    1.739879
    2.100000    1.511420    1.051197    1.552184
    2.200000    1.287118    0.859649    1.364947
    2.300000    1.170463    0.665801    1.221805
    2.400000    1.120306    0.636302    1.231010
    2.500000    1.169198    0.707146    1.476514
    2.600000    1.503354    0.733628    1.770226
    2.700000    1.861756    0.785816    1.689023
    2.800000    1.629403    0.868340    1.512486
    2.900000    1.456921    0.899495    1.446246
    3.000000    1.616657    0.934105    1.372261
    3.100000    1.792419    1.222817    1.388885
    3.200000    1.931381    1.737575    1.562540
    3.300000    1.848251    1.912594    1.927934
    3.400000    1.772965    1.711060    2.258939
    3.500000    1.704882    1.663567    2.178584
    3.600000    1.829498    1.694166    2.053605
    3.700000    1.885285    1.662452    1.982447
    3.800000    2.031421    1.704714    1.996376
    3.900000    2.323234    1.733059    1.902062
    4.000000    2.532751    1.768120    2.170182
    4.100000    2.292218    1.776045    2.716815
    4.200000    2.061295    1.874650    3.011704
    4.300000    2.004835    2.034780    2.912339
    4.400000    2.146355    2.093530    2.871700
```

### The onset and the weight

VASP's data file has the same curves more finely. Averaged over the three directions, over steps of 0.02 eV, and over each pair of arrangements, they are:

```
E (eV), at rest, pattern 1, pattern 2
0.02 0.0010 0.0029 0.0008
0.04 0.0019 0.0055 0.0015
0.06 0.0025 0.0076 0.0021
0.08 0.0028 0.0090 0.0024
0.10 0.0028 0.0097 0.0026
0.12 0.0026 0.0096 0.0026
0.14 0.0022 0.0091 0.0025
0.16 0.0018 0.0082 0.0024
0.18 0.0014 0.0076 0.0022
0.20 0.0011 0.0076 0.0021
0.22 0.0010 0.0090 0.0022
0.24 0.0011 0.0125 0.0027
0.26 0.0016 0.0194 0.0039
0.28 0.0028 0.0307 0.0065
0.30 0.0056 0.0474 0.0117
0.32 0.0110 0.0699 0.0209
0.34 0.0208 0.0980 0.0362
0.36 0.0370 0.1308 0.0597
0.38 0.0623 0.1675 0.0929
0.40 0.0992 0.2077 0.1368
0.42 0.1496 0.2523 0.1912
0.44 0.2143 0.3026 0.2547
0.46 0.2920 0.3599 0.3251
0.48 0.3794 0.4233 0.3995
0.50 0.4707 0.4895 0.4747
0.52 0.5587 0.5527 0.5476
0.54 0.6360 0.6072 0.6151
0.56 0.6970 0.6486 0.6750
0.58 0.7388 0.6763 0.7260
0.60 0.7628 0.6933 0.7685
0.62 0.7737 0.7048 0.8045
0.64 0.7778 0.7166 0.8374
0.66 0.7817 0.7329 0.8711
0.68 0.7895 0.7559 0.9092
0.70 0.8031 0.7853 0.9541
0.72 0.8217 0.8196 1.0064
0.74 0.8433 0.8563 1.0645
0.76 0.8659 0.8930 1.1254
0.78 0.8886 0.9277 1.1848
0.80 0.9119 0.9590 1.2377
0.82 0.9371 0.9862 1.2798
0.84 0.9651 1.0092 1.3079
0.86 0.9961 1.0283 1.3209
0.88 1.0295 1.0442 1.3202
0.90 1.0642 1.0572 1.3097
0.92 1.0995 1.0676 1.2944
0.94 1.1356 1.0760 1.2792
0.96 1.1724 1.0835 1.2680
0.98 1.2097 1.0922 1.2628
1.00 1.2459 1.1045 1.2644
1.02 1.2782 1.1226 1.2726
1.04 1.3037 1.1480 1.2870
1.06 1.3205 1.1802 1.3077
1.08 1.3288 1.2170 1.3352
1.10 1.3311 1.2545 1.3700
1.12 1.3320 1.2883 1.4127
1.14 1.3367 1.3148 1.4624
1.16 1.3506 1.3321 1.5171
1.18 1.3782 1.3408 1.5730
1.20 1.4220 1.3435 1.6255
1.22 1.4821 1.3438 1.6702
1.24 1.5554 1.3452 1.7038
1.26 1.6357 1.3499 1.7257
1.28 1.7148 1.3591 1.7373
1.30 1.7845 1.3733 1.7414
1.32 1.8387 1.3931 1.7415
1.34 1.8755 1.4196 1.7403
1.36 1.8964 1.4539 1.7396
1.38 1.9054 1.4967 1.7408
1.40 1.9069 1.5468 1.7452
1.42 1.9034 1.6018 1.7543
1.44 1.8949 1.6573 1.7697
1.46 1.8791 1.7089 1.7925
1.48 1.8528 1.7525 1.8226
1.50 1.8139 1.7854 1.8584
1.52 1.7630 1.8068 1.8961
1.54 1.7039 1.8179 1.9313
1.56 1.6432 1.8218 1.9590
1.58 1.5891 1.8231 1.9755
1.60 1.5486 1.8268 1.9788
1.62 1.5262 1.8380 1.9691
1.64 1.5224 1.8602 1.9482
1.66 1.5336 1.8943 1.9189
1.68 1.5537 1.9374 1.8842
1.70 1.5753 1.9829 1.8472
1.72 1.5924 2.0215 1.8105
1.74 1.6015 2.0435 1.7755
1.76 1.6017 2.0420 1.7422
1.78 1.5951 2.0141 1.7091
1.80 1.5848 1.9627 1.6736
1.82 1.5738 1.8944 1.6331
1.84 1.5636 1.8182 1.5859
1.86 1.5545 1.7421 1.5326
1.88 1.5455 1.6721 1.4756
1.90 1.5354 1.6114 1.4189
1.92 1.5235 1.5610 1.3667
1.94 1.5098 1.5204 1.3222
1.96 1.4953 1.4883 1.2870
1.98 1.4808 1.4632 1.2607
2.00 1.4663 1.4429 1.2412
2.02 1.4509 1.4253 1.2259
2.04 1.4322 1.4081 1.2121
2.06 1.4075 1.3900 1.1980
2.08 1.3747 1.3703 1.1828
2.10 1.3327 1.3496 1.1663
2.12 1.2829 1.3287 1.1490
2.14 1.2279 1.3085 1.1316
2.16 1.1713 1.2899 1.1145
2.18 1.1166 1.2728 1.0982
2.20 1.0666 1.2570 1.0829
2.22 1.0225 1.2421 1.0693
2.24 0.9845 1.2280 1.0577
2.26 0.9520 1.2146 1.0488
2.28 0.9239 1.2019 1.0429
2.30 0.8997 1.1899 1.0399
2.32 0.8796 1.1778 1.0396
2.34 0.8644 1.1646 1.0413
2.36 0.8547 1.1493 1.0446
2.38 0.8512 1.1310 1.0494
2.40 0.8532 1.1096 1.0562
2.42 0.8592 1.0855 1.0659
2.44 0.8666 1.0599 1.0793
2.46 0.8726 1.0342 1.0970
2.48 0.8750 1.0103 1.1187
2.50 0.8723 0.9900 1.1436
2.52 0.8647 0.9752 1.1702
2.54 0.8532 0.9675 1.1975
2.56 0.8399 0.9682 1.2246
2.58 0.8270 0.9777 1.2510
2.60 0.8169 0.9953 1.2761
2.62 0.8112 1.0196 1.2989
2.64 0.8113 1.0479 1.3178
2.66 0.8184 1.0777 1.3311
2.68 0.8330 1.1066 1.3370
2.70 0.8557 1.1329 1.3345
2.72 0.8860 1.1559 1.3240
2.74 0.9225 1.1753 1.3068
2.76 0.9625 1.1916 1.2853
2.78 1.0023 1.2053 1.2620
2.80 1.0378 1.2174 1.2397
2.82 1.0663 1.2289 1.2208
2.84 1.0867 1.2412 1.2073
2.86 1.1002 1.2557 1.2005
2.88 1.1098 1.2735 1.2009
2.90 1.1189 1.2952 1.2082
2.92 1.1305 1.3200 1.2210
2.94 1.1465 1.3469 1.2382
2.96 1.1676 1.3744 1.2586
2.98 1.1934 1.4013 1.2817
3.00 1.2232 1.4273 1.3079
3.02 1.2561 1.4525 1.3378
3.04 1.2917 1.4772 1.3721
3.06 1.3299 1.5019 1.4115
3.08 1.3709 1.5270 1.4558
3.10 1.4149 1.5531 1.5037
3.12 1.4613 1.5807 1.5530
3.14 1.5087 1.6105 1.6009
3.16 1.5551 1.6428 1.6447
3.18 1.5983 1.6771 1.6829
3.20 1.6366 1.7120 1.7155
3.22 1.6694 1.7452 1.7439
3.24 1.6970 1.7741 1.7700
3.26 1.7208 1.7963 1.7953
3.28 1.7425 1.8104 1.8203
3.30 1.7638 1.8164 1.8445
3.32 1.7857 1.8155 1.8665
3.34 1.8086 1.8104 1.8853
3.36 1.8324 1.8040 1.9005
3.38 1.8569 1.7991 1.9125
3.40 1.8816 1.7973 1.9226
3.42 1.9061 1.7984 1.9323
3.44 1.9300 1.8012 1.9428
3.46 1.9524 1.8035 1.9543
3.48 1.9726 1.8036 1.9661
3.50 1.9891 1.8014 1.9764
3.52 2.0008 1.7978 1.9831
3.54 2.0060 1.7952 1.9848
3.56 2.0035 1.7959 1.9811
3.58 1.9921 1.8017 1.9733
3.60 1.9715 1.8135 1.9636
3.62 1.9422 1.8309 1.9548
3.64 1.9061 1.8531 1.9494
3.66 1.8662 1.8783 1.9488
3.68 1.8266 1.9048 1.9533
3.70 1.7915 1.9309 1.9617
3.72 1.7645 1.9557 1.9725
3.74 1.7473 1.9786 1.9834
3.76 1.7399 2.0002 1.9926
3.78 1.7405 2.0213 1.9989
3.80 1.7464 2.0426 2.0019
3.82 1.7552 2.0646 2.0021
3.84 1.7652 2.0870 2.0011
3.86 1.7758 2.1089 2.0010
3.88 1.7875 2.1293 2.0042
3.90 1.8012 2.1470 2.0124
3.92 1.8179 2.1612 2.0261
3.94 1.8385 2.1716 2.0444
3.96 1.8634 2.1785 2.0650
3.98 1.8931 2.1825 2.0855
4.00 1.9276 2.1845 2.1035
4.02 1.9664 2.1852 2.1178
4.04 2.0086 2.1853 2.1286
4.06 2.0524 2.1849 2.1373
4.08 2.0952 2.1843 2.1456
4.10 2.1339 2.1838 2.1551
4.12 2.1656 2.1838 2.1663
4.14 2.1884 2.1847 2.1787
4.16 2.2016 2.1866 2.1906
4.18 2.2059 2.1890 2.2004
4.20 2.2029 2.1908 2.2066
4.22 2.1949 2.1904 2.2087
4.24 2.1841 2.1862 2.2071
4.26 2.1724 2.1773 2.2025
4.28 2.1615 2.1640 2.1962
4.30 2.1525 2.1478 2.1894
4.32 2.1460 2.1312 2.1838
4.34 2.1428 2.1176 2.1810
4.36 2.1435 2.1099 2.1827
4.38 2.1488 2.1103 2.1906
4.40 2.1591 2.1198 2.2054
4.42 2.1746 2.1381 2.2271
```

Each is summed from zero, a row standing for 0.01 eV on either side, and the table gives the photon energy by which the area reaches each value. Areas are used since the mesh leaves spikes in the curve itself.

| Area under ε₂ from zero (eV) | Reached at rest by (eV) | At 300 K, pattern 1 (eV) | At 300 K, pattern 2 (eV) | Shift (meV) |
| --- | --- | --- | --- | --- |
| 0.01 | 0.438 | 0.371 | 0.421 | −42 ± 25 |
| 0.03 | 0.499 | 0.454 | 0.487 | −28 ± 16 |
| 0.1 | 0.606 | 0.585 | 0.600 | −14 ± 8 |
| 0.3 | 0.843 | 0.830 | 0.804 | −26 ± 13 |
| 1 | 1.355 | 1.395 | 1.298 | −8 ± 48 |
| 3 | 2.933 | 2.790 | 2.693 | −191 ± 48 |

The area in each window, in eV, shows how the motion changes the absorption there.

| Window (eV) | At rest | At 300 K |
| --- | --- | --- |
| 0.0 to 0.5 | 0.0307 | 0.0426 ± 0.0065 |
| 0.5 to 1.0 | 0.4424 | 0.4741 ± 0.0427 |
| 1.0 to 1.5 | 0.8007 | 0.7494 ± 0.0536 |
| 1.5 to 2.0 | 0.7871 | 0.8753 ± 0.0263 |
| 2.0 to 2.5 | 0.5318 | 0.5822 ± 0.0301 |
| 2.5 to 3.0 | 0.4862 | 0.6058 ± 0.0226 |
| 3.0 to 3.5 | 0.8310 | 0.8570 ± 0.0065 |
| 3.5 to 4.0 | 0.9260 | 0.9951 ± 0.0026 |

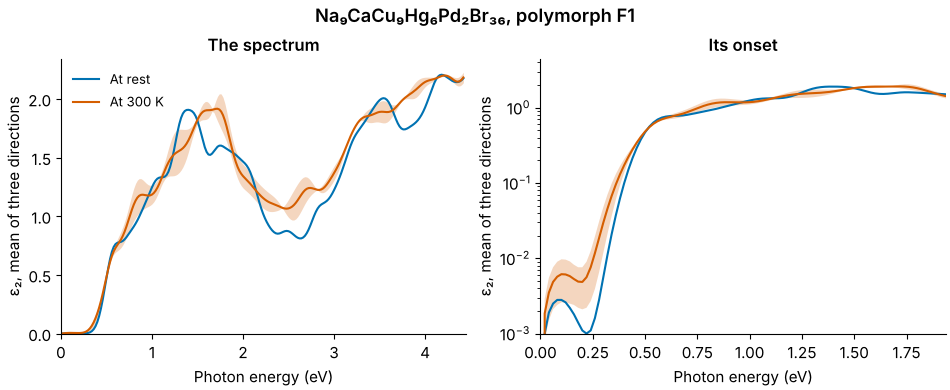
The imaginary part of the permittivity in a supercell of 63 atoms, at rest and displaced as at 300 K, on a linear and a logarithmic scale. The shading spans the two pairs of arrangements. Both curves have the same Gaussian smearing of 0.1 eV.

### Limits

The mesh's least gap at rest is 0.45 eV, against 0.45 eV at the wave vectors where the gap's shift is followed. A mesh this coarse can leave false peaks in either curve, and no finer one was tried.

The smallest areas can follow the smearing's tail and each arrangement's outermost levels, whose least gaps on the mesh are 0.38, 0.52, 0.45 and 0.50 eV. Those depend on the supercell's size, so these shifts aren't the gap's.

Electrons and holes don't interact, the gap is that of r²SCAN+rVV10, and spin–orbit coupling, thermal expansion and polar waves longer than the supercell are left out.

The bars are half the difference between two pairs of arrangements, and at least one in the last digit. They cover sampling alone, and two pairs can agree by chance.

The displacements are those of PET-MAD's harmonic phonons, and DFT's restoring work on them is 1.33 times the harmonic one.

### Wall time and hardware

VASP, r²SCAN+rVV10, self-consistent density and optical spectrum of a supercell of 63 atoms: a median of 48 min of wall time each (37 to 82 over 5 runs, to the nearest minute), on 60 virtual x86-64 CPUs of shared hosts, with one rank on each or on every other one
